# The melt: density, structure, diffusion, conductivity and viscosity: Mn3VSb3O13, polymorph F3

The nominal charges in Mn3VSb3O13 are Mn +2, V +5, Sb +5 and O -2.

Classical molecular dynamics of the melt in a learned interatomic potential, with diffusion from mean squared displacements and viscosity from the Green–Kubo relation. A melt has no memory of a polymorph, so this holds for the composition. The box holds 360 atoms for 82 ps, so the melt cannot part into two liquids or lose a gas as a real one might, and diffusion in so small a box is somewhat too slow. The nuclei are classical, and the potential has no explicit electrons.

A box of 360 atoms was melted at 2480 K and drawn out into a cube. Copies were run at 1.05, 1.2 and 1.35 times 1820 K, from which a slab of polymorph F3 showed signs of melting beside its melt in the runs on the crystal. The melting point may lie well below that. Each settled for 12 ps and was measured for 20 ps at zero pressure, and then ran for 50 ps at its mean volume with a weak thermostat. The time step was 2 fs.

A run is left out if it swelled to over 2.5 times the volume of the crystal at rest, as when something boils off, or if its volume drifted steadily by over 6% from the first three tenths of the measured stretch to the last three. So is any run hotter than one that swelled.

| T (K) | Volume over the crystal's | Drift (%) | Kept |
| --- | --- | --- | --- |
| 1910 | 1.29 ± 0.02 | -1.5 | yes |
| 2180 | 1.34 ± 0.02 | 0.8 | yes |
| 2460 | 1.49 ± 0.02 | 2.2 | yes |

## Density and heat capacity

The enthalpy is measured from the crystal at rest, whose volume is 11.58 Å³ per atom. Errors are from five blocks, and are doubled, since a melt's blocks are correlated. The density is 1.66054 × 39.451/V, where 39.451 is the mean atomic mass.

| T set (K) | T found (K) | Enthalpy (meV/atom) | V (Å³/atom) | Density (g/cm³) |
| --- | --- | --- | --- | --- |
| 1910 | 1935 | 748.5 ± 19.6 | 14.91 ± 0.19 | 4.392 ± 0.055 |
| 2180 | 2195 | 875.4 ± 11.7 | 15.53 ± 0.23 | 4.219 ± 0.062 |
| 2460 | 2472 | 1017.7 ± 18.3 | 17.23 ± 0.23 | 3.803 ± 0.051 |

A melt that is still settling, or boiling, shows a drift. These are successive tenths of each measured stretch, as the enthalpy and V.

| Tenth | 1910 K | 2180 K | 2460 K |
| --- | --- | --- | --- |
| 1 | 774.8, 14.97 | 881.3, 15.74 | 991.5, 16.85 |
| 2 | 790.0, 15.28 | 876.2, 15.53 | 1006.2, 16.92 |
| 3 | 766.4, 15.26 | 876.4, 15.72 | 1010.0, 17.00 |
| 4 | 743.4, 14.87 | 869.3, 15.20 | 996.7, 17.36 |
| 5 | 748.7, 14.44 | 853.2, 15.17 | 1027.4, 17.62 |
| 6 | 739.1, 14.81 | 855.3, 15.05 | 1024.0, 17.52 |
| 7 | 745.2, 14.68 | 883.7, 15.48 | 1006.0, 17.12 |
| 8 | 727.3, 14.89 | 893.1, 15.91 | 1016.6, 17.16 |
| 9 | 724.0, 15.11 | 877.7, 15.54 | 1044.9, 17.08 |
| 10 | 726.0, 14.84 | 887.8, 15.93 | 1054.0, 17.64 |

A straight line's slope is Σ (T − T̄) y / Σ (T − T̄)², with the temperatures found, and its error is from the points' errors or their scatter, whichever is larger. With y = ln V the expansion is 38.89/144233 = 270 ± 64 × 10⁻⁶/K, and with y the enthalpy the heat capacity is 72334/144233 = 0.5015 meV/K per atom, or 5.82 ± 0.58 k.

## Structure

g(r) is the density of one element's atoms at a distance r from another's, over their mean density. It was gathered in steps of 0.05 Å, and is printed in steps of 0.1 Å from the first that isn't empty.

At 1910 K:

| r (Å) | O–O | O–V | O–Mn | O–Sb | V–V | V–Mn | V–Sb | Mn–Mn | Mn–Sb | Sb–Sb |
| --- | --- | --- | --- | --- | --- | --- | --- | --- | --- | --- |
| 1.15 | 0.01 | 0 | 0 | 0 | 0 | 0 | 0 | 0 | 0 | 0 |
| 1.25 | 0.01 | 0 | 0 | 0 | 0 | 0 | 0 | 0 | 0 | 0 |
| 1.35 | 0 | 0 | 0 | 0 | 0 | 0 | 0 | 0 | 0 | 0 |
| 1.45 | 0 | 0.10 | 0 | 0 | 0 | 0 | 0 | 0 | 0 | 0 |
| 1.55 | 0 | 2.35 | 0.02 | 0 | 0 | 0 | 0 | 0 | 0 | 0 |
| 1.65 | 0 | 7.15 | 0.28 | 0.03 | 0 | 0 | 0 | 0 | 0 | 0 |
| 1.75 | 0 | 6.98 | 1.39 | 0.94 | 0 | 0 | 0 | 0 | 0 | 0 |
| 1.85 | 0 | 4.17 | 2.90 | 4.79 | 0 | 0 | 0 | 0 | 0 | 0 |
| 1.95 | 0 | 2.06 | 3.72 | 6.80 | 0 | 0 | 0 | 0 | 0 | 0 |
| 2.05 | 0.01 | 0.91 | 3.42 | 4.79 | 0 | 0 | 0 | 0 | 0 | 0 |
| 2.15 | 0.04 | 0.45 | 2.73 | 2.38 | 0 | 0 | 0 | 0 | 0 | 0 |
| 2.25 | 0.16 | 0.23 | 1.91 | 1.23 | 0 | 0 | 0 | 0 | 0 | 0 |
| 2.35 | 0.47 | 0.16 | 1.29 | 0.65 | 0 | 0.01 | 0 | 0.01 | 0 | 0 |
| 2.45 | 0.97 | 0.12 | 0.99 | 0.38 | 0.04 | 0.02 | 0 | 0.05 | 0 | 0 |
| 2.55 | 1.51 | 0.13 | 0.72 | 0.32 | 0 | 0.06 | 0 | 0.09 | 0.01 | 0 |
| 2.65 | 1.95 | 0.14 | 0.56 | 0.27 | 0.06 | 0.20 | 0 | 0.26 | 0.05 | 0.01 |
| 2.75 | 2.17 | 0.15 | 0.50 | 0.27 | 0.28 | 0.40 | 0.04 | 0.56 | 0.20 | 0.03 |
| 2.85 | 2.16 | 0.18 | 0.49 | 0.25 | 0.52 | 0.75 | 0.15 | 0.78 | 0.53 | 0.13 |
| 2.95 | 1.93 | 0.25 | 0.48 | 0.29 | 0.75 | 1.24 | 0.23 | 1.09 | 1.13 | 0.53 |
| 3.05 | 1.72 | 0.33 | 0.49 | 0.32 | 0.95 | 1.46 | 0.59 | 1.29 | 1.59 | 1.12 |
| 3.15 | 1.44 | 0.44 | 0.53 | 0.39 | 1.38 | 1.77 | 0.78 | 1.66 | 1.87 | 1.35 |
| 3.25 | 1.21 | 0.54 | 0.55 | 0.42 | 1.80 | 2.13 | 1.16 | 1.62 | 2.24 | 1.56 |
| 3.35 | 1.04 | 0.64 | 0.61 | 0.55 | 1.84 | 2.25 | 1.50 | 1.76 | 2.49 | 1.82 |
| 3.45 | 0.93 | 0.77 | 0.65 | 0.60 | 1.88 | 2.37 | 1.64 | 1.79 | 2.53 | 1.81 |
| 3.55 | 0.86 | 0.83 | 0.78 | 0.72 | 1.49 | 2.35 | 1.74 | 1.73 | 2.48 | 2.09 |
| 3.65 | 0.83 | 0.95 | 0.83 | 0.81 | 0.84 | 1.89 | 1.43 | 1.50 | 2.25 | 2.00 |
| 3.75 | 0.82 | 1.06 | 0.95 | 0.91 | 0.53 | 1.52 | 1.14 | 1.38 | 1.97 | 1.81 |
| 3.85 | 0.82 | 1.10 | 0.97 | 0.97 | 0.39 | 1.23 | 0.90 | 1.23 | 1.60 | 1.41 |
| 3.95 | 0.81 | 1.12 | 1.07 | 1.08 | 0.63 | 1.08 | 0.79 | 1.11 | 1.33 | 1.07 |
| 4.05 | 0.76 | 1.29 | 1.10 | 1.12 | 0.84 | 0.81 | 0.73 | 0.93 | 1.06 | 0.84 |
| 4.15 | 0.73 | 1.35 | 1.17 | 1.20 | 0.75 | 0.75 | 0.80 | 0.84 | 0.87 | 0.70 |
| 4.25 | 0.71 | 1.35 | 1.26 | 1.31 | 0.86 | 0.71 | 0.78 | 0.75 | 0.78 | 0.67 |
| 4.35 | 0.73 | 1.34 | 1.31 | 1.36 | 0.88 | 0.72 | 0.77 | 0.65 | 0.67 | 0.56 |
| 4.45 | 0.74 | 1.33 | 1.35 | 1.38 | 1.14 | 0.77 | 0.87 | 0.65 | 0.65 | 0.58 |
| 4.55 | 0.78 | 1.27 | 1.36 | 1.41 | 1.26 | 0.77 | 0.87 | 0.65 | 0.66 | 0.62 |
| 4.65 | 0.85 | 1.15 | 1.35 | 1.34 | 1.05 | 0.73 | 0.92 | 0.71 | 0.65 | 0.69 |
| 4.75 | 0.91 | 1.08 | 1.27 | 1.27 | 1.34 | 0.80 | 0.95 | 0.68 | 0.64 | 0.69 |
| 4.85 | 0.99 | 1.00 | 1.20 | 1.17 | 1.14 | 0.85 | 1.01 | 0.71 | 0.64 | 0.71 |
| 4.95 | 1.03 | 0.92 | 1.13 | 1.07 | 1.14 | 0.83 | 0.97 | 0.68 | 0.68 | 0.77 |
| 5.05 | 1.10 | 0.90 | 1.06 | 0.99 | 1.02 | 0.85 | 1.08 | 0.78 | 0.74 | 0.85 |
| 5.15 | 1.15 | 0.91 | 1.00 | 0.95 | 1.04 | 0.88 | 1.06 | 0.85 | 0.81 | 0.84 |
| 5.25 | 1.18 | 0.90 | 0.93 | 0.93 | 1.11 | 0.94 | 1.07 | 0.91 | 0.82 | 0.93 |
| 5.35 | 1.20 | 0.89 | 0.89 | 0.89 | 1.10 | 0.97 | 1.14 | 0.94 | 0.86 | 1.05 |
| 5.45 | 1.19 | 0.89 | 0.87 | 0.88 | 1.33 | 0.99 | 1.10 | 0.95 | 0.92 | 1.01 |
| 5.55 | 1.18 | 0.88 | 0.84 | 0.86 | 1.04 | 1.08 | 1.15 | 1.01 | 0.95 | 1.03 |
| 5.65 | 1.13 | 0.89 | 0.83 | 0.84 | 1.08 | 1.04 | 1.14 | 1.10 | 1.01 | 1.11 |
| 5.75 | 1.12 | 0.89 | 0.83 | 0.84 | 1.03 | 1.04 | 1.19 | 1.05 | 1.06 | 1.19 |
| 5.85 | 1.08 | 0.94 | 0.82 | 0.86 | 1.09 | 1.07 | 1.22 | 1.15 | 1.05 | 1.20 |
| 5.95 | 1.05 | 0.94 | 0.85 | 0.86 | 0.86 | 1.10 | 1.20 | 1.10 | 1.07 | 1.15 |

At 2180 K:

| r (Å) | O–O | O–V | O–Mn | O–Sb | V–V | V–Mn | V–Sb | Mn–Mn | Mn–Sb | Sb–Sb |
| --- | --- | --- | --- | --- | --- | --- | --- | --- | --- | --- |
| 1.15 | 0.04 | 0 | 0 | 0 | 0 | 0 | 0 | 0 | 0 | 0 |
| 1.25 | 0.05 | 0 | 0 | 0 | 0 | 0 | 0 | 0 | 0 | 0 |
| 1.35 | 0.02 | 0 | 0 | 0 | 0 | 0 | 0 | 0 | 0 | 0 |
| 1.45 | 0 | 0.10 | 0.01 | 0 | 0 | 0 | 0 | 0 | 0 | 0 |
| 1.55 | 0 | 2.66 | 0.11 | 0 | 0 | 0 | 0 | 0 | 0 | 0 |
| 1.65 | 0 | 6.99 | 0.70 | 0.04 | 0 | 0 | 0 | 0 | 0 | 0 |
| 1.75 | 0 | 6.79 | 1.93 | 1.12 | 0 | 0 | 0 | 0 | 0 | 0 |
| 1.85 | 0 | 4.42 | 3.31 | 4.55 | 0 | 0 | 0 | 0 | 0 | 0 |
| 1.95 | 0 | 2.27 | 3.77 | 5.96 | 0 | 0 | 0 | 0 | 0 | 0 |
| 2.05 | 0.02 | 1.04 | 3.31 | 4.35 | 0 | 0 | 0 | 0 | 0 | 0 |
| 2.15 | 0.07 | 0.58 | 2.42 | 2.50 | 0 | 0 | 0 | 0 | 0 | 0 |
| 2.25 | 0.21 | 0.32 | 1.71 | 1.29 | 0 | 0 | 0 | 0 | 0 | 0 |
| 2.35 | 0.53 | 0.26 | 1.21 | 0.76 | 0 | 0 | 0 | 0.02 | 0 | 0 |
| 2.45 | 1.01 | 0.17 | 0.93 | 0.52 | 0 | 0.04 | 0 | 0.04 | 0 | 0 |
| 2.55 | 1.48 | 0.14 | 0.73 | 0.40 | 0.03 | 0.13 | 0 | 0.18 | 0.01 | 0 |
| 2.65 | 1.86 | 0.16 | 0.58 | 0.34 | 0.06 | 0.34 | 0.02 | 0.35 | 0.11 | 0.01 |
| 2.75 | 2.04 | 0.18 | 0.52 | 0.36 | 0.38 | 0.64 | 0.07 | 0.66 | 0.29 | 0.02 |
| 2.85 | 2.02 | 0.24 | 0.46 | 0.37 | 0.48 | 1.02 | 0.17 | 0.95 | 0.64 | 0.16 |
| 2.95 | 1.87 | 0.27 | 0.49 | 0.36 | 0.61 | 1.38 | 0.32 | 1.39 | 0.99 | 0.44 |
| 3.05 | 1.67 | 0.34 | 0.50 | 0.40 | 0.87 | 1.61 | 0.66 | 1.44 | 1.46 | 0.93 |
| 3.15 | 1.45 | 0.46 | 0.52 | 0.43 | 1.15 | 1.93 | 0.84 | 1.74 | 1.86 | 1.26 |
| 3.25 | 1.24 | 0.56 | 0.58 | 0.46 | 1.35 | 2.14 | 1.17 | 1.82 | 2.03 | 1.38 |
| 3.35 | 1.08 | 0.65 | 0.64 | 0.56 | 1.76 | 2.40 | 1.44 | 1.78 | 2.17 | 1.67 |
| 3.45 | 0.97 | 0.70 | 0.68 | 0.62 | 1.29 | 2.26 | 1.57 | 1.66 | 2.25 | 1.94 |
| 3.55 | 0.92 | 0.83 | 0.75 | 0.71 | 1.27 | 2.19 | 1.68 | 1.68 | 2.17 | 1.94 |
| 3.65 | 0.87 | 0.92 | 0.84 | 0.77 | 0.81 | 1.90 | 1.50 | 1.63 | 2.07 | 1.95 |
| 3.75 | 0.83 | 0.98 | 0.93 | 0.89 | 0.61 | 1.45 | 1.30 | 1.34 | 1.74 | 1.87 |
| 3.85 | 0.82 | 1.10 | 1.00 | 0.95 | 0.53 | 1.25 | 1.05 | 1.21 | 1.59 | 1.51 |
| 3.95 | 0.81 | 1.13 | 1.06 | 1.01 | 0.55 | 0.98 | 0.93 | 1.07 | 1.26 | 1.28 |
| 4.05 | 0.77 | 1.20 | 1.10 | 1.11 | 0.80 | 0.82 | 0.82 | 0.84 | 1.08 | 0.96 |
| 4.15 | 0.74 | 1.25 | 1.21 | 1.18 | 0.93 | 0.71 | 0.76 | 0.79 | 0.93 | 0.79 |
| 4.25 | 0.73 | 1.31 | 1.27 | 1.24 | 0.88 | 0.73 | 0.71 | 0.77 | 0.79 | 0.76 |
| 4.35 | 0.75 | 1.28 | 1.30 | 1.34 | 0.96 | 0.72 | 0.78 | 0.68 | 0.80 | 0.73 |
| 4.45 | 0.77 | 1.26 | 1.34 | 1.35 | 0.85 | 0.72 | 0.85 | 0.66 | 0.71 | 0.69 |
| 4.55 | 0.80 | 1.25 | 1.32 | 1.35 | 0.95 | 0.67 | 0.88 | 0.67 | 0.74 | 0.74 |
| 4.65 | 0.86 | 1.20 | 1.28 | 1.33 | 1.11 | 0.78 | 0.88 | 0.67 | 0.70 | 0.78 |
| 4.75 | 0.92 | 1.10 | 1.24 | 1.25 | 0.94 | 0.75 | 0.86 | 0.69 | 0.73 | 0.77 |
| 4.85 | 0.97 | 1.03 | 1.16 | 1.19 | 1.23 | 0.82 | 0.92 | 0.68 | 0.72 | 0.79 |
| 4.95 | 1.03 | 0.99 | 1.11 | 1.11 | 1.27 | 0.88 | 0.98 | 0.71 | 0.76 | 0.80 |
| 5.05 | 1.07 | 0.96 | 1.03 | 1.06 | 1.09 | 0.80 | 0.94 | 0.73 | 0.82 | 0.86 |
| 5.15 | 1.11 | 0.90 | 0.99 | 1.01 | 1.24 | 0.88 | 0.98 | 0.82 | 0.83 | 0.87 |
| 5.25 | 1.15 | 0.90 | 0.92 | 0.95 | 1.31 | 0.86 | 0.99 | 0.84 | 0.85 | 0.97 |
| 5.35 | 1.16 | 0.89 | 0.91 | 0.92 | 1.39 | 0.92 | 1.12 | 0.92 | 0.93 | 0.95 |
| 5.45 | 1.16 | 0.88 | 0.87 | 0.90 | 1.32 | 0.95 | 1.12 | 0.96 | 0.95 | 1.02 |
| 5.55 | 1.15 | 0.89 | 0.87 | 0.89 | 1.41 | 1.02 | 1.07 | 0.96 | 1.03 | 1.06 |
| 5.65 | 1.14 | 0.89 | 0.86 | 0.86 | 1.32 | 0.95 | 1.12 | 1.05 | 1.02 | 1.08 |
| 5.75 | 1.11 | 0.92 | 0.86 | 0.88 | 1.21 | 0.99 | 1.05 | 1.09 | 1.09 | 1.08 |
| 5.85 | 1.08 | 0.90 | 0.86 | 0.87 | 1.15 | 1.07 | 1.15 | 1.10 | 1.12 | 1.12 |
| 5.95 | 1.05 | 0.94 | 0.86 | 0.87 | 1.12 | 1.05 | 1.07 | 1.14 | 1.14 | 1.14 |

At 2460 K:

| r (Å) | O–O | O–V | O–Mn | O–Sb | V–V | V–Mn | V–Sb | Mn–Mn | Mn–Sb | Sb–Sb |
| --- | --- | --- | --- | --- | --- | --- | --- | --- | --- | --- |
| 1.15 | 0.25 | 0 | 0 | 0 | 0 | 0 | 0 | 0 | 0 | 0 |
| 1.25 | 0.38 | 0 | 0 | 0 | 0 | 0 | 0 | 0 | 0 | 0 |
| 1.35 | 0.08 | 0 | 0 | 0 | 0 | 0 | 0 | 0 | 0 | 0 |
| 1.45 | 0.03 | 0.22 | 0.01 | 0 | 0 | 0 | 0 | 0 | 0 | 0 |
| 1.55 | 0.02 | 3.13 | 0.26 | 0 | 0 | 0 | 0 | 0 | 0 | 0 |
| 1.65 | 0.01 | 7.25 | 1.08 | 0.06 | 0 | 0 | 0 | 0 | 0 | 0 |
| 1.75 | 0 | 7.33 | 2.47 | 1.23 | 0 | 0 | 0 | 0 | 0 | 0 |
| 1.85 | 0 | 4.75 | 3.61 | 4.29 | 0 | 0 | 0 | 0 | 0 | 0 |
| 1.95 | 0.01 | 2.58 | 3.79 | 5.35 | 0 | 0 | 0 | 0 | 0 | 0 |
| 2.05 | 0.03 | 1.27 | 3.32 | 4.09 | 0 | 0 | 0 | 0 | 0 | 0 |
| 2.15 | 0.10 | 0.67 | 2.49 | 2.42 | 0 | 0 | 0 | 0.01 | 0 | 0 |
| 2.25 | 0.27 | 0.36 | 1.70 | 1.40 | 0 | 0 | 0 | 0.02 | 0 | 0 |
| 2.35 | 0.56 | 0.24 | 1.25 | 0.85 | 0 | 0.02 | 0 | 0.03 | 0 | 0 |
| 2.45 | 0.97 | 0.19 | 0.92 | 0.63 | 0 | 0.09 | 0 | 0.12 | 0.01 | 0 |
| 2.55 | 1.37 | 0.16 | 0.72 | 0.49 | 0.07 | 0.20 | 0.01 | 0.35 | 0.04 | 0 |
| 2.65 | 1.70 | 0.17 | 0.59 | 0.43 | 0.28 | 0.54 | 0.03 | 0.52 | 0.15 | 0.01 |
| 2.75 | 1.91 | 0.22 | 0.55 | 0.43 | 0.45 | 0.78 | 0.12 | 0.93 | 0.31 | 0.03 |
| 2.85 | 1.91 | 0.21 | 0.50 | 0.44 | 0.75 | 1.07 | 0.19 | 1.19 | 0.64 | 0.16 |
| 2.95 | 1.81 | 0.30 | 0.50 | 0.46 | 0.87 | 1.54 | 0.56 | 1.66 | 1.11 | 0.35 |
| 3.05 | 1.63 | 0.34 | 0.55 | 0.47 | 1.12 | 1.62 | 0.72 | 1.69 | 1.51 | 0.72 |
| 3.15 | 1.44 | 0.41 | 0.57 | 0.52 | 1.20 | 1.69 | 1.01 | 1.95 | 1.78 | 1.08 |
| 3.25 | 1.28 | 0.51 | 0.56 | 0.57 | 1.50 | 1.95 | 1.37 | 2.02 | 2.01 | 1.34 |
| 3.35 | 1.13 | 0.61 | 0.68 | 0.59 | 1.89 | 2.12 | 1.58 | 1.89 | 2.15 | 1.61 |
| 3.45 | 1.04 | 0.72 | 0.72 | 0.65 | 1.43 | 2.04 | 1.57 | 2.04 | 2.22 | 1.83 |
| 3.55 | 0.97 | 0.79 | 0.79 | 0.72 | 1.78 | 1.83 | 1.72 | 1.78 | 2.18 | 1.90 |
| 3.65 | 0.93 | 0.85 | 0.85 | 0.78 | 1.08 | 1.71 | 1.49 | 1.65 | 2.02 | 1.97 |
| 3.75 | 0.87 | 0.99 | 0.93 | 0.86 | 0.75 | 1.33 | 1.39 | 1.52 | 1.83 | 1.82 |
| 3.85 | 0.84 | 1.05 | 1.00 | 0.93 | 0.72 | 1.12 | 1.10 | 1.28 | 1.52 | 1.56 |
| 3.95 | 0.82 | 1.15 | 1.06 | 1.00 | 0.62 | 0.89 | 0.96 | 1.17 | 1.29 | 1.30 |
| 4.05 | 0.78 | 1.20 | 1.12 | 1.09 | 0.56 | 0.80 | 0.92 | 0.99 | 1.11 | 1.10 |
| 4.15 | 0.79 | 1.21 | 1.19 | 1.10 | 0.73 | 0.71 | 0.81 | 0.89 | 0.95 | 1.04 |
| 4.25 | 0.77 | 1.32 | 1.25 | 1.20 | 0.71 | 0.66 | 0.84 | 0.82 | 0.86 | 0.91 |
| 4.35 | 0.78 | 1.27 | 1.28 | 1.24 | 0.77 | 0.69 | 0.81 | 0.75 | 0.81 | 0.81 |
| 4.45 | 0.81 | 1.28 | 1.29 | 1.28 | 1.00 | 0.71 | 0.79 | 0.76 | 0.80 | 0.85 |
| 4.55 | 0.83 | 1.24 | 1.32 | 1.29 | 0.86 | 0.70 | 0.92 | 0.80 | 0.78 | 0.77 |
| 4.65 | 0.88 | 1.18 | 1.28 | 1.26 | 0.93 | 0.76 | 0.87 | 0.77 | 0.74 | 0.76 |
| 4.75 | 0.92 | 1.16 | 1.24 | 1.25 | 1.02 | 0.75 | 0.95 | 0.80 | 0.78 | 0.84 |
| 4.85 | 0.96 | 1.04 | 1.18 | 1.18 | 1.18 | 0.78 | 0.87 | 0.77 | 0.78 | 0.83 |
| 4.95 | 1.00 | 1.01 | 1.11 | 1.14 | 0.95 | 0.83 | 0.92 | 0.80 | 0.77 | 0.81 |
| 5.05 | 1.05 | 0.97 | 1.08 | 1.07 | 1.04 | 0.82 | 0.95 | 0.79 | 0.78 | 0.84 |
| 5.15 | 1.09 | 0.94 | 1.01 | 1.03 | 1.05 | 0.83 | 0.95 | 0.81 | 0.86 | 0.81 |
| 5.25 | 1.11 | 0.91 | 0.96 | 1.00 | 1.07 | 0.94 | 1.05 | 0.88 | 0.89 | 0.87 |
| 5.35 | 1.12 | 0.93 | 0.93 | 0.97 | 1.34 | 0.98 | 1.05 | 0.94 | 0.90 | 0.93 |
| 5.45 | 1.13 | 0.89 | 0.89 | 0.95 | 1.08 | 0.97 | 1.06 | 1.03 | 0.92 | 0.95 |
| 5.55 | 1.13 | 0.94 | 0.89 | 0.91 | 1.28 | 1.00 | 1.17 | 0.99 | 0.98 | 0.91 |
| 5.65 | 1.11 | 0.89 | 0.89 | 0.91 | 1.19 | 1.06 | 1.17 | 1.02 | 1.03 | 0.96 |
| 5.75 | 1.10 | 0.89 | 0.87 | 0.89 | 1.08 | 0.98 | 1.06 | 1.11 | 1.05 | 0.97 |
| 5.85 | 1.07 | 0.93 | 0.86 | 0.91 | 1.21 | 1.05 | 1.13 | 1.15 | 1.11 | 1.03 |
| 5.95 | 1.05 | 0.93 | 0.89 | 0.89 | 1.17 | 1.05 | 1.15 | 1.12 | 1.12 | 1.05 |

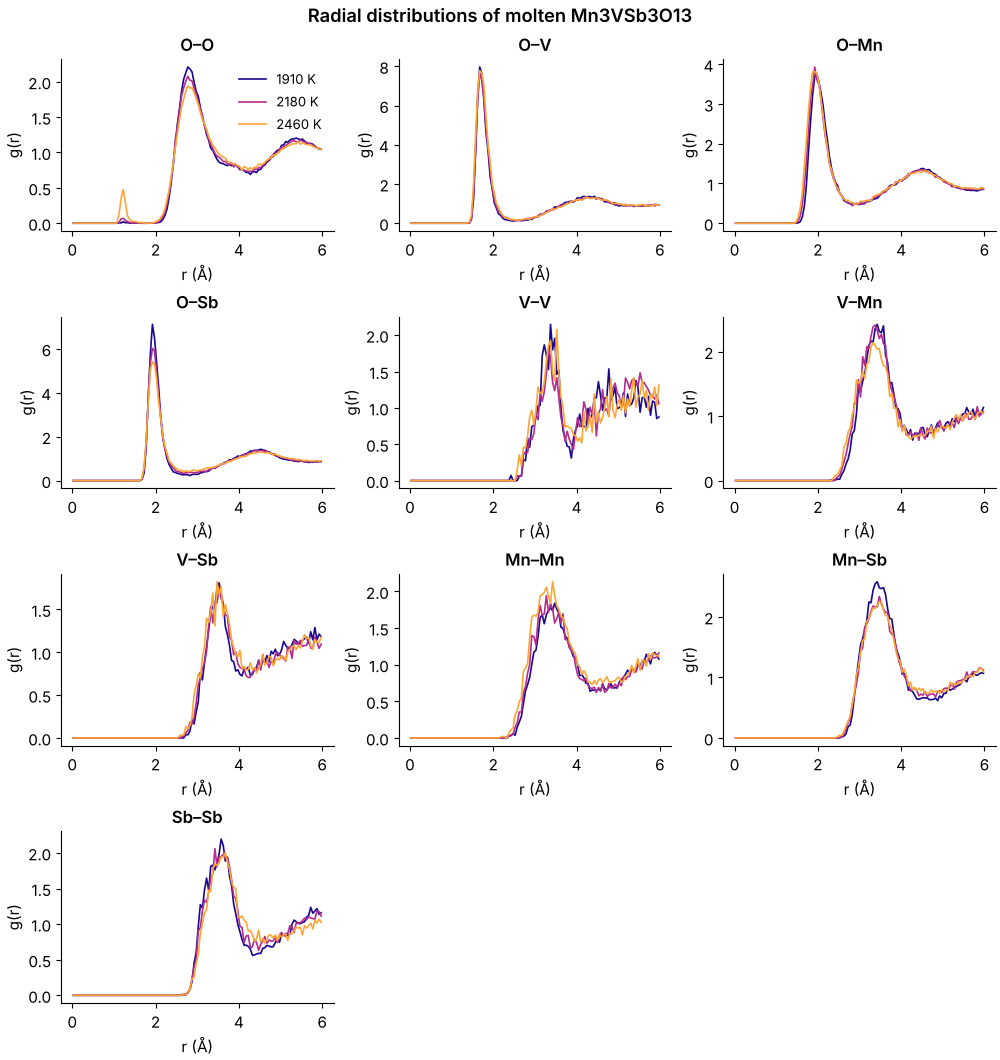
The radial distribution of each pair of elements in molten Mn3VSb3O13, at 1910, 2180 and 2460 K.

The number of neighbours is the integral of 4πr²ρ g(r) out to the minimum after the first peak, on the finer steps. A peak under 0.8 doesn't count, and a pair is left out unless g(r), smoothed, then falls to under 1 and under 0.6 of the peak within the range gathered.

| T (K) | Pair | Peak (Å) | Height | Minimum (Å) | Of the second round the first | Of the first round the second |
| --- | --- | --- | --- | --- | --- | --- |
| 1910 | O–O | 2.78 | 2.2 | 4.30 | 13.47 | 13.47 |
| 2180 | O–O | 2.78 | 2.1 | 4.25 | 12.62 | 12.62 |
| 2460 | O–O | 2.78 | 1.9 | 4.30 | 11.81 | 11.81 |
| 1910 | O–V | 1.68 | 8.0 | 2.50 | 0.33 | 4.24 |
| 2180 | O–V | 1.68 | 7.7 | 2.55 | 0.33 | 4.30 |
| 2460 | O–V | 1.68 | 7.8 | 2.60 | 0.33 | 4.27 |
| 1910 | O–Mn | 1.98 | 3.8 | 3.00 | 1.26 | 5.44 |
| 2180 | O–Mn | 1.93 | 3.9 | 2.90 | 1.17 | 5.06 |
| 2460 | O–Mn | 1.93 | 3.8 | 2.90 | 1.11 | 4.81 |
| 1910 | O–Sb | 1.93 | 7.1 | 2.85 | 1.20 | 5.22 |
| 2180 | O–Sb | 1.93 | 6.0 | 2.75 | 1.12 | 4.83 |
| 2460 | O–Sb | 1.93 | 5.4 | 2.80 | 1.01 | 4.38 |
| 1910 | V–V | 3.38 | 2.1 | 3.85 | 0.58 | 0.58 |
| 2180 | V–V | 3.33 | 1.8 | 3.90 | 0.51 | 0.51 |
| 2460 | V–V | 3.38 | 1.9 | 4.05 | 0.61 | 0.61 |
| 1910 | V–Mn | 3.43 | 2.4 | 4.30 | 3.53 | 1.18 |
| 2180 | V–Mn | 3.38 | 2.4 | 4.35 | 3.54 | 1.18 |
| 2460 | V–Mn | 3.33 | 2.1 | 4.30 | 2.92 | 0.97 |
| 1910 | V–Sb | 3.53 | 1.8 | 4.05 | 1.95 | 0.65 |
| 2180 | V–Sb | 3.53 | 1.7 | 4.25 | 2.29 | 0.76 |
| 2460 | V–Sb | 3.48 | 1.8 | 4.45 | 2.57 | 0.86 |
| 1910 | Mn–Mn | 3.48 | 1.8 | 4.45 | 3.39 | 3.39 |
| 2180 | Mn–Mn | 3.28 | 1.9 | 4.50 | 3.42 | 3.42 |
| 2460 | Mn–Mn | 3.28 | 2.1 | 4.40 | 3.32 | 3.32 |
| 1910 | Mn–Sb | 3.43 | 2.6 | 4.80 | 4.79 | 4.79 |
| 2180 | Mn–Sb | 3.48 | 2.3 | 4.75 | 4.37 | 4.37 |
| 2460 | Mn–Sb | 3.53 | 2.3 | 4.70 | 3.92 | 3.92 |
| 1910 | Sb–Sb | 3.58 | 2.2 | 4.45 | 3.27 | 3.27 |
| 2180 | Sb–Sb | 3.62 | 2.0 | 4.50 | 3.31 | 3.31 |
| 2460 | Sb–Sb | 3.68 | 2.0 | 4.65 | 3.32 | 3.32 |

The same integral, out to about a covalent bond's length, shows bonds between elements that were given negative nominal charges, which those charges don't allow for. The crystal's are counted for as many atoms. All runs began from one melt, so any beyond the crystal's may have formed while that was made.

| T (K) | Pair | Within (Å) | Bonds in the box |
| --- | --- | --- | --- |
| crystal at rest | O–O | 1.70 | 0.0 |
| 2180 | O–O | 1.70 | 1.1 |
| 2460 | O–O | 1.70 | 6.7 |

## Diffusion

The mean squared displacement of O, in Å²:

| Time (ps) | 1910 K | 2180 K | 2460 K |
| --- | --- | --- | --- |
| 0.1 | 0.49 | 0.66 | 0.92 |
| 0.2 | 0.78 | 1.13 | 1.76 |
| 0.3 | 1.00 | 1.55 | 2.52 |
| 0.4 | 1.18 | 1.91 | 3.25 |
| 0.7 | 1.64 | 2.91 | 5.27 |
| 1.2 | 2.34 | 4.45 | 8.41 |
| 1.9 | 3.29 | 6.57 | 12.59 |
| 3.1 | 4.90 | 10.06 | 19.48 |
| 5.0 | 7.34 | 15.32 | 30.06 |
| 7.5 | 10.43 | 22.24 | 43.98 |
| 10.0 | 13.27 | 28.64 | 58.17 |
| 12.5 | 15.94 | 35.12 | 72.09 |
| 15.0 | 18.83 | 41.91 | 87.24 |
| 17.5 | 21.68 | 47.94 | 102.19 |
| 20.0 | 24.24 | 53.79 | 118.10 |

The mean squared displacement of V, in Å²:

| Time (ps) | 1910 K | 2180 K | 2460 K |
| --- | --- | --- | --- |
| 0.1 | 0.26 | 0.32 | 0.39 |
| 0.2 | 0.50 | 0.66 | 0.87 |
| 0.3 | 0.66 | 0.93 | 1.33 |
| 0.4 | 0.79 | 1.16 | 1.77 |
| 0.7 | 1.10 | 1.77 | 3.07 |
| 1.2 | 1.56 | 2.72 | 5.17 |
| 1.9 | 2.22 | 4.09 | 8.06 |
| 3.1 | 3.31 | 6.34 | 12.95 |
| 5.0 | 5.09 | 9.71 | 20.67 |
| 7.5 | 7.43 | 13.79 | 31.26 |
| 10.0 | 9.47 | 17.38 | 42.00 |
| 12.5 | 11.56 | 21.51 | 52.27 |
| 15.0 | 13.94 | 25.87 | 64.41 |
| 17.5 | 16.48 | 29.75 | 75.71 |
| 20.0 | 19.06 | 34.71 | 89.30 |

The mean squared displacement of Mn, in Å²:

| Time (ps) | 1910 K | 2180 K | 2460 K |
| --- | --- | --- | --- |
| 0.1 | 0.40 | 0.48 | 0.56 |
| 0.2 | 0.76 | 0.99 | 1.23 |
| 0.3 | 1.02 | 1.41 | 1.83 |
| 0.4 | 1.24 | 1.78 | 2.40 |
| 0.7 | 1.80 | 2.78 | 4.07 |
| 1.2 | 2.63 | 4.35 | 6.73 |
| 1.9 | 3.74 | 6.55 | 10.45 |
| 3.1 | 5.62 | 10.43 | 16.86 |
| 5.0 | 8.47 | 16.35 | 27.17 |
| 7.5 | 12.41 | 24.46 | 40.72 |
| 10.0 | 15.92 | 32.46 | 54.28 |
| 12.5 | 19.62 | 40.30 | 67.67 |
| 15.0 | 23.00 | 48.51 | 81.45 |
| 17.5 | 26.63 | 55.84 | 95.29 |
| 20.0 | 29.98 | 62.33 | 110.65 |

The mean squared displacement of Sb, in Å²:

| Time (ps) | 1910 K | 2180 K | 2460 K |
| --- | --- | --- | --- |
| 0.1 | 0.19 | 0.24 | 0.30 |
| 0.2 | 0.39 | 0.55 | 0.75 |
| 0.3 | 0.54 | 0.82 | 1.21 |
| 0.4 | 0.65 | 1.06 | 1.64 |
| 0.7 | 0.92 | 1.69 | 2.87 |
| 1.2 | 1.31 | 2.63 | 4.80 |
| 1.9 | 1.87 | 3.95 | 7.39 |
| 3.1 | 2.78 | 6.18 | 11.77 |
| 5.0 | 4.11 | 9.54 | 18.41 |
| 7.5 | 5.74 | 13.48 | 26.44 |
| 10.0 | 7.27 | 17.31 | 34.41 |
| 12.5 | 8.83 | 21.12 | 42.37 |
| 15.0 | 10.64 | 25.14 | 50.99 |
| 17.5 | 12.42 | 28.53 | 58.56 |
| 20.0 | 14.08 | 31.89 | 66.34 |

D is a sixth of the slope between a tenth and four tenths of the run, with an error from resampling the atoms. The table has it in 10⁻⁵ cm²/s, which is a tenth of an Å²/ps.

| Element | 1910 K | 2180 K | 2460 K |
| --- | --- | --- | --- |
| O | 1.88 ± 0.09 | 4.29 ± 0.17 | 9.75 ± 0.47 |
| V | 1.54 ± 0.22 | 2.75 ± 0.34 | 7.55 ± 1.61 |
| Mn | 2.38 ± 0.24 | 5.16 ± 0.44 | 9.21 ± 0.78 |
| Sb | 1.11 ± 0.11 | 2.50 ± 0.15 | 5.35 ± 0.46 |

No ionic conductivity is given for a run that isn't fluid, or in which 3% of the anions or more are bonded to one another.

## Ionic conductivity

If the ions moved independently with their nominal charges, σ would be Σ N q² D / (V kT), which is 16.02 S/cm when q is in e, D in Å²/ps, V in Å³ and kT in eV. At 1910 K that is 16.02 × (234 × 2² × 0.1876 + 18 × 5² × 0.1536 + 54 × 2² × 0.2383 + 54 × 5² × 0.1111)/(5369 × 0.1646) = 8.09 S/cm. Ions that are bound in a complex move together and carry less. So the second value uses the growth of the squared total dipole, Σ q r, between 1 and 3 ps, in the place of 6 t Σ N q² D. Its error is from five blocks.

| T (K) | Independent (S/cm) | Dipole's growth over 6 t V (e²/Å ps) | Together (S/cm) |
| --- | --- | --- | --- |
| 1910 | 8.09 ± 0.36 | 3.58e-2 ± 1.27e-2 | 3.49 ± 1.24 |
| 2180 | 14.86 ± 0.48 | 6.59e-2 ± 8.77e-3 | 5.62 ± 0.75 |

## Viscosity

The viscosity is V/kT times the integral of a shear stress's correlation with itself. Five independent shear stresses were followed, each in two halves of the run, and the error is the standard error of those ten. The table has the integral in mPa s against its upper limit.

| Limit (ps) | 1910 K | 2180 K | 2460 K |
| --- | --- | --- | --- |
| 0.2 | 3.23 ± 0.15 | 2.28 ± 0.15 | 1.56 ± 0.08 |
| 0.4 | 4.63 ± 0.23 | 2.81 ± 0.24 | 1.67 ± 0.13 |
| 0.6 | 5.57 ± 0.34 | 3.10 ± 0.36 | 1.73 ± 0.16 |
| 0.8 | 6.18 ± 0.45 | 3.37 ± 0.44 | 1.78 ± 0.18 |
| 1.0 | 6.46 ± 0.56 | 3.62 ± 0.41 | 1.81 ± 0.23 |
| 1.2 | 6.79 ± 0.68 | 3.67 ± 0.43 | 1.85 ± 0.26 |
| 1.4 | 6.96 ± 0.77 | 3.75 ± 0.47 | 1.96 ± 0.26 |
| 1.6 | 7.18 ± 0.84 | 3.75 ± 0.52 | 2.01 ± 0.25 |
| 1.8 | 7.42 ± 0.88 | 3.91 ± 0.57 | 2.01 ± 0.27 |
| 2.0 | 7.64 ± 0.98 | 4.03 ± 0.59 | 1.94 ± 0.28 |
| 2.2 | 7.73 ± 1.14 | 4.26 ± 0.62 | 1.86 ± 0.30 |
| 2.4 | 7.91 ± 1.24 | 4.24 ± 0.66 | 1.96 ± 0.32 |
| 2.6 | 8.12 ± 1.35 | 4.17 ± 0.73 | 1.90 ± 0.34 |
| 2.8 | 8.35 ± 1.38 | 4.28 ± 0.78 | 1.79 ± 0.34 |
| 3.0 | 8.45 ± 1.37 | 4.20 ± 0.80 | 1.72 ± 0.34 |
| 3.2 | 8.71 ± 1.31 | 4.03 ± 0.76 | 1.64 ± 0.40 |
| 3.4 | 8.95 ± 1.32 | 4.04 ± 0.75 | 1.52 ± 0.39 |
| 3.6 | 9.09 ± 1.30 | 4.06 ± 0.75 | 1.37 ± 0.37 |
| 3.8 | 9.09 ± 1.34 | 4.00 ± 0.78 | 1.25 ± 0.36 |
| 4.0 | 9.00 ± 1.36 | 3.99 ± 0.78 | 1.13 ± 0.39 |

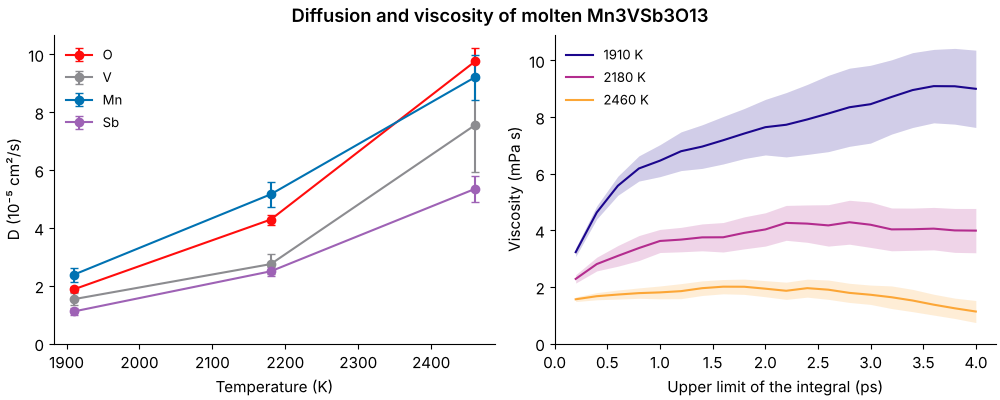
Each element's diffusion coefficient in molten Mn3VSb3O13 against temperature (left), and the Green–Kubo integral of its shear stress with its standard error (right). Its noise grows with the limit, so a viscosity is read from the first stretch that rises by under 15%, if there is one, and leaves out any later drift.

Noise grows with the limit, so the value taken is the mean over the first stretch, from 0.6, 1, 1.4 or 2 ps to twice that, in which the integral rises by under 15%. Half that stretch's change is added to its error in quadrature. Failing such a stretch the last is used, and gives only a lower limit if the rise is larger than the error. At 1910 K it is 8.46 ± 1.45 mPa s, from 2 to 4 ps. At 2180 K it is 3.79 ± 0.54 mPa s, from 1 to 2 ps. At 2460 K it is 1.79 ± 0.22 mPa s, from 0.6 to 1.2 ps.

In the runs of the melt the potential warned, for 4% of the configurations, that its answers are less reliable.
